# The electronic structure of KY6AgAuBr21, state by state (part 2 of 2)

The nominal charges in KY6AgAuBr21 are K +1, Y +3, Ag +1, Au +1 and Br -1. A search with a learned interatomic potential found its low states, of which a few were chosen to stand for the rest. The states were relaxed in DFT (VASP 6.6.1, r²SCAN+rVV10, PAW, a cutoff of 600 eV, no spin-orbit coupling and no U), keeping their symmetry. They were picked by the potential's energies, as the lowest states of the close polymorphs and of some unlike ones, with samples of the orderings, so some low states are left out. The relaxations used a coarser k-mesh than the final energies and bands. A structure is given by its space group, its conventional cell in Å and degrees, and one atom of each site, with its Wyckoff position and fractional coordinates. Wave vectors and meshes refer to the primitive cell that was calculated, which isn't always the one printed. An atom's neighbours are those within 1.2 times the distance of its nearest, with each distance scaled by the two atoms' covalent radii, and any within the sum of those radii.

F2-6, an ordered state, has 60 atoms in the cell that was calculated.
Its relaxation, from the learned potential's structure, with the volume in Å³/atom, the pressure in GPa, the largest force in eV/Å and the energy in meV/atom above the last step's:
33.579 +0.49 0.275 +1.65
34.255 +0.25 0.275 +2.17
33.572 +0.23 0.132 +0.40
33.531 +0.05 0.022 0.00
Relaxed:
P1; a 10.857, b 12.256, c 15.789, α 82.5, β 83.8, γ 75.7
K 0.100 0.068 0.057
K 0.105 0.398 0.391
Y 0.218 0.351 0.134
Y 0.774 0.303 0.516
Y 0.368 0.259 0.890
Y 0.647 0.401 0.760
Y 0.215 0.684 0.476
Y 0.791 0.646 0.854
Y 0.353 0.602 0.225
Y 0.637 0.735 0.092
Y 0.209 0.024 0.796
Y 0.785 0.963 0.188
Y 0.351 0.931 0.557
Y 0.631 0.065 0.424
Ag 0.942 0.221 0.269
Ag 0.923 0.531 0.597
Au 0.991 0.835 0.820
Au 0.009 0.682 0.683
Br 0.769 0.875 0.791
Br 0.980 0.102 0.876
Br 0.042 0.534 0.802
Br 0.210 0.796 0.859
Br 0.723 0.090 0.577
Br 0.885 0.309 0.671
Br 0.358 0.371 0.270
Br 0.458 0.265 0.047
Br 0.655 0.289 0.371
Br 0.543 0.401 0.605
Br 0.245 0.574 0.080
Br 0.125 0.329 0.980
Br 0.399 0.478 0.832
Br 0.617 0.185 0.819
Br 0.820 0.180 0.141
Br 0.979 0.438 0.210
Br 0.013 0.851 0.124
Br 0.205 0.141 0.215
Br 0.760 0.423 0.903
Br 0.878 0.647 0.012
Br 0.334 0.708 0.617
Br 0.448 0.600 0.385
Br 0.683 0.622 0.701
Br 0.546 0.719 0.935
Br 0.242 0.902 0.412
Br 0.114 0.664 0.323
Br 0.381 0.817 0.158
Br 0.601 0.520 0.156
Br 0.813 0.515 0.455
Br 0.969 0.797 0.546
Br 0.997 0.186 0.438
Br 0.185 0.476 0.554
Br 0.731 0.748 0.246
Br 0.872 0.966 0.350
Br 0.358 0.031 0.932
Br 0.452 0.939 0.709
Br 0.663 0.955 0.042
Br 0.541 0.057 0.269
Br 0.251 0.244 0.746
Br 0.112 0.018 0.641
Br 0.376 0.148 0.489
Br 0.600 0.849 0.488
K has 6 Br at 3.07–3.34 Å; Y has 6 Br at 2.68–2.87 Å; Ag has 4 Br at 2.69–2.97 Å; Au has 2 Br at 2.43–2.44 Å.
By those neighbours, no two K share an anion; the Y polyhedra share edges with one another and form chains; no two Ag share an anion; no two Au share an anion. All the bonds between cations and anions together form sheets.

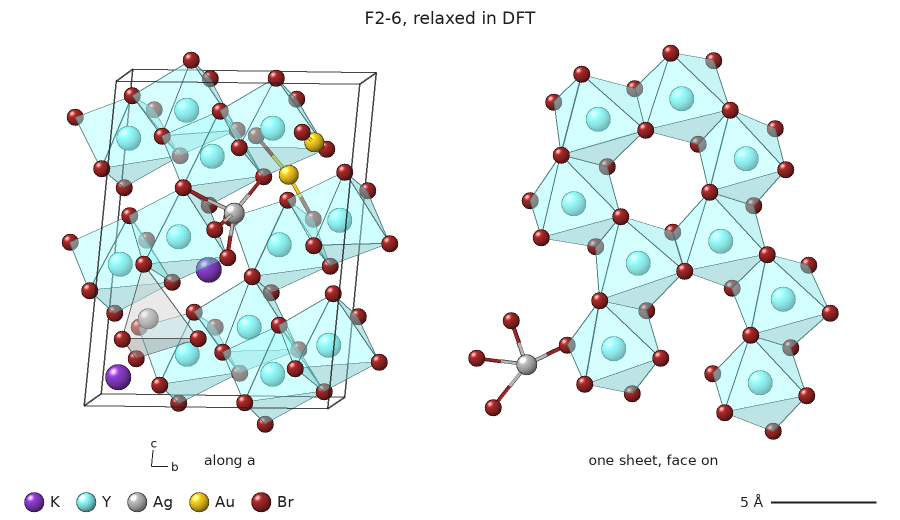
F2-6, relaxed in DFT, seen along a (left) and as one sheet, face on (right), with its conventional cell outlined. Polyhedra are drawn round Y and Ag where four to nine neighbours enclose it, and the bonds of K are left out.

Volume 33.53 Å³/atom. Energy +0.3 meV/atom above DFT's lowest, where the learned potential had +1.3 above its own lowest of these.
On the final k-mesh, 2×2×2, the largest force is 0.029 eV/Å.
The gap is 3.17 eV, and the smallest direct one 3.19 eV.
The valence top lies at k = (0.500, 0.000, 0.000) in the calculated cell's axes, and is 41% Au d, 37% Br p, 15% Ag d and 5% Au s. Its inverse masses along x, y and z are 0.08, 0.03 and 0.04 per electron mass.
The conduction bottom lies at k = (0.000, 0.500, 0.500) in the calculated cell's axes, and is 61% Y d, 16% Br p, 6% Au d, 5% Br d and 3% Au s. Its inverse masses along x, y and z are 0.42, 0.48 and 0.20 per electron mass.
The relaxation and the bands in r²SCAN+rVV10 took 15334 s on 16 CPU cores (AMD EPYC).
In our DFT code, on that code's own k-mesh, r²SCAN without rVV10 gives a gap of 3.18 eV and the hybrid with 29.7% exact exchange 5.29 eV. That share is 1/ε∞, with ε∞ = 3.36 from r²SCAN's linear response for F3-1, since this one's own ε∞ wasn't calculated. Adding the shift gives 5.28 eV.
The density of states per eV and atom, smeared by 0.1 eV, against the energy in eV from the valence top. An orbital's share counts only what lies in the atoms' spheres. Energies with no states are left out. Columns: total, Br p, Y p, Y d, Ag d, Au d.
-5.4: 0.06 0.02 0.00 0.00 0.00 0.01
-5.2: 0.13 0.04 0.00 0.00 0.00 0.03
-5.0: 0.14 0.05 0.00 0.00 0.00 0.04
-4.8: 0.02 0.01 0.00 0.00 0.00 0.01
-4.4: 0.01 0.00 0.00 0.00 0.00 0.00
-4.2: 0.14 0.03 0.00 0.00 0.00 0.05
-4.0: 0.21 0.05 0.00 0.00 0.01 0.07
-3.8: 0.38 0.12 0.00 0.01 0.02 0.06
-3.6: 0.82 0.32 0.00 0.02 0.03 0.07
-3.4: 1.13 0.46 0.01 0.03 0.05 0.06
-3.2: 1.27 0.55 0.03 0.05 0.06 0.04
-3.0: 1.73 0.77 0.05 0.08 0.07 0.05
-2.8: 1.88 0.86 0.06 0.11 0.09 0.05
-2.6: 1.83 0.84 0.04 0.11 0.11 0.05
-2.4: 1.56 0.71 0.04 0.08 0.12 0.06
-2.2: 1.47 0.68 0.03 0.06 0.10 0.07
-2.0: 1.66 0.78 0.04 0.05 0.10 0.12
-1.8: 1.82 0.91 0.04 0.04 0.10 0.12
-1.6: 1.74 0.92 0.04 0.03 0.09 0.07
-1.4: 1.64 0.89 0.03 0.02 0.08 0.07
-1.2: 1.60 0.87 0.02 0.02 0.08 0.08
-1.0: 1.21 0.65 0.01 0.01 0.07 0.08
-0.8: 0.69 0.36 0.00 0.01 0.07 0.04
-0.6: 0.60 0.30 0.00 0.01 0.06 0.05
-0.4: 0.12 0.05 0.00 0.00 0.02 0.01
-0.2: 0.20 0.08 0.00 0.00 0.07 0.01
0.0: 0.27 0.09 0.00 0.00 0.07 0.04
0.2: 0.02 0.01 0.00 0.00 0.00 0.01
3.0: 0.02 0.00 0.00 0.01 0.00 0.00
3.2: 0.18 0.02 0.00 0.06 0.00 0.01
3.4: 0.55 0.04 0.00 0.27 0.00 0.01
3.6: 0.85 0.06 0.00 0.46 0.00 0.01
3.8: 0.84 0.07 0.00 0.46 0.00 0.01
4.0: 0.77 0.06 0.00 0.43 0.00 0.01
4.2: 0.91 0.06 0.00 0.56 0.00 0.00
4.4: 1.04 0.06 0.00 0.67 0.00 0.00
4.6: 0.82 0.05 0.00 0.54 0.00 0.00
4.8: 0.47 0.03 0.00 0.27 0.00 0.00
5.0: 0.16 0.02 0.00 0.05 0.00 0.00
5.2: 0.17 0.02 0.00 0.06 0.00 0.00
5.4: 0.42 0.03 0.00 0.20 0.00 0.00
5.6: 0.84 0.07 0.01 0.44 0.00 0.00
5.8: 1.08 0.09 0.01 0.58 0.00 0.00
6.0: 0.94 0.09 0.01 0.50 0.00 0.00

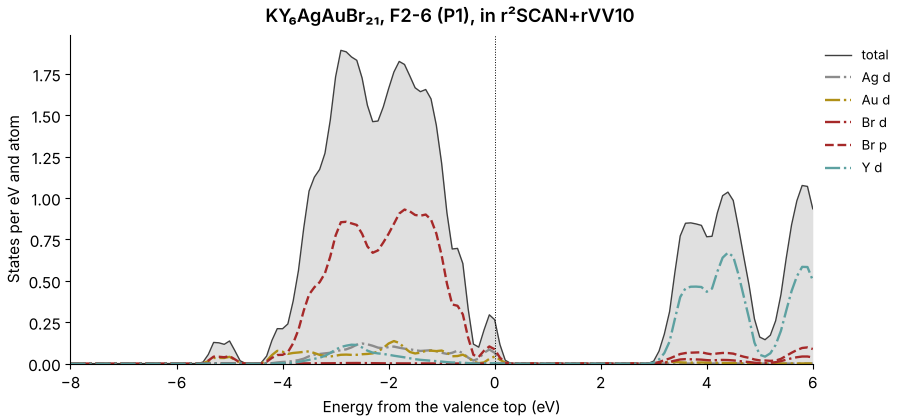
Density of states of F2-6, smeared by 0.1 eV. The gap on the k-mesh is 3.17 eV. The valence top has most weight on Au d, and the conduction bottom on Y d. No bands along a path were calculated for this cell of 60 atoms.

F3-1, an ordered state, has 60 atoms in the cell that was calculated.
Its relaxation, from the learned potential's structure, with the volume in Å³/atom, the pressure in GPa, the largest force in eV/Å and the energy in meV/atom above the last step's:
33.476 +0.50 0.266 +1.29
34.150 +0.27 0.266 +1.58
33.570 +0.04 0.068 +0.08
33.619 -0.04 0.056 +0.06
33.575 +0.02 0.017 0.00
Relaxed:
P1; a 10.847, b 12.171, c 15.876, α 82.6, β 84.6, γ 76.2
K 0.975 0.177 0.287
K 0.017 0.493 0.358
Y 0.220 0.349 0.125
Y 0.775 0.309 0.524
Y 0.365 0.255 0.891
Y 0.637 0.400 0.764
Y 0.227 0.693 0.467
Y 0.786 0.646 0.849
Y 0.363 0.596 0.223
Y 0.645 0.727 0.088
Y 0.203 0.020 0.805
Y 0.786 0.970 0.176
Y 0.354 0.939 0.565
Y 0.631 0.067 0.421
Ag 0.046 0.101 0.050
Ag 0.953 0.497 0.598
Au 0.994 0.828 0.814
Au 0.007 0.678 0.669
Br 0.773 0.873 0.781
Br 0.976 0.102 0.888
Br 0.032 0.531 0.789
Br 0.210 0.788 0.858
Br 0.752 0.083 0.567
Br 0.879 0.306 0.684
Br 0.320 0.376 0.279
Br 0.462 0.277 0.043
Br 0.674 0.288 0.371
Br 0.538 0.384 0.610
Br 0.243 0.578 0.080
Br 0.124 0.343 0.968
Br 0.391 0.477 0.830
Br 0.613 0.180 0.823
Br 0.805 0.190 0.128
Br 0.974 0.420 0.186
Br 0.023 0.883 0.109
Br 0.217 0.123 0.163
Br 0.756 0.422 0.906
Br 0.884 0.651 0.004
Br 0.339 0.710 0.613
Br 0.459 0.602 0.381
Br 0.668 0.621 0.705
Br 0.546 0.719 0.932
Br 0.247 0.920 0.415
Br 0.132 0.707 0.306
Br 0.398 0.810 0.158
Br 0.607 0.511 0.153
Br 0.774 0.538 0.483
Br 0.978 0.795 0.534
Br 0.022 0.247 0.462
Br 0.190 0.478 0.521
Br 0.756 0.743 0.235
Br 0.868 0.959 0.344
Br 0.342 0.032 0.943
Br 0.448 0.940 0.720
Br 0.660 0.952 0.036
Br 0.544 0.057 0.265
Br 0.245 0.239 0.747
Br 0.113 0.016 0.646
Br 0.390 0.153 0.496
Br 0.599 0.854 0.493
K has 6 Br at 3.09–3.44 Å; Y has 6 Br at 2.70–2.90 Å; Ag has 3 or 4 Br at 2.71–2.82 Å; Au has 2 Br at 2.42–2.43 Å.
By those neighbours, the K polyhedra share edges with one another and form isolated groups; the Y polyhedra share edges with one another and form chains; no two Ag share an anion; no two Au share an anion. All the bonds between cations and anions together form sheets.

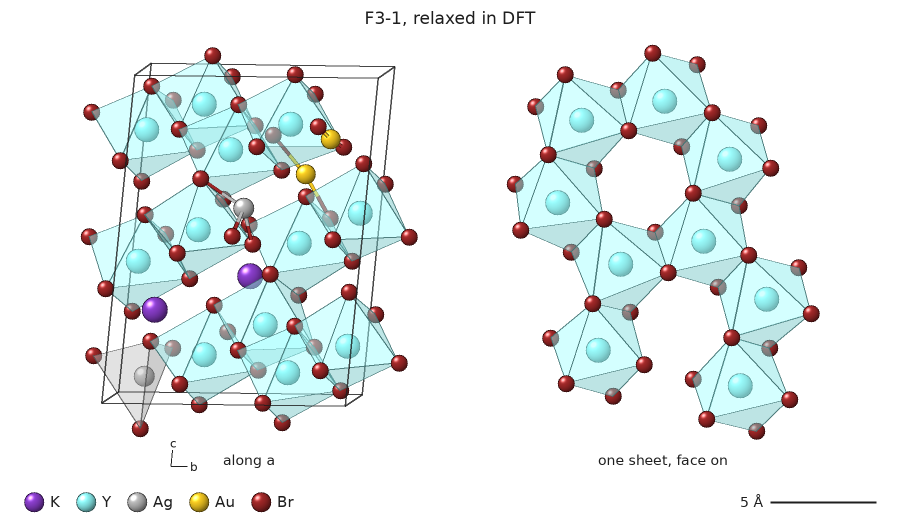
F3-1, relaxed in DFT, seen along a (left) and as one sheet, face on (right), with its conventional cell outlined. Polyhedra are drawn round Y and Ag where four to nine neighbours enclose it, and the bonds of K are left out.

Volume 33.58 Å³/atom. Energy 0.0 meV/atom above DFT's lowest, where the learned potential had +0.1 above its own lowest of these.
On the final k-mesh, 2×2×2, the largest force is 0.025 eV/Å.
The gap is 3.12 eV, and direct to within 0.005 eV.
The valence top lies at k = (0.500, 0.500, 0.500) in the calculated cell's axes, and is 48% Ag d and 48% Br p. Its inverse masses along x, y and z are 0.04, 0.02 and 0.03 per electron mass.
The conduction bottom lies at k = (0.000, 0.500, 0.500) in the calculated cell's axes, and is 71% Y d, 12% Br p, 5% Br d and 3% Au d. Its inverse masses along x, y and z are 0.43, 0.78 and 0.28 per electron mass.
The relaxation and the bands in r²SCAN+rVV10 took 12771 s on 16 CPU cores (AMD EPYC).
In our DFT code, on that code's own k-mesh, r²SCAN without rVV10 gives a gap of 3.14 eV and the hybrid with 29.7% exact exchange 5.38 eV. That share is 1/ε∞, with ε∞ = 3.36 from r²SCAN's linear response for this state. Adding the shift gives 5.35 eV.
The density of states per eV and atom, smeared by 0.1 eV, against the energy in eV from the valence top. An orbital's share counts only what lies in the atoms' spheres. Energies with no states are left out. Columns: total, Br p, Y p, Y d, Ag d, Au d.
-5.6: 0.03 0.01 0.00 0.00 0.00 0.01
-5.4: 0.14 0.04 0.00 0.00 0.00 0.04
-5.2: 0.13 0.04 0.00 0.00 0.00 0.04
-5.0: 0.04 0.01 0.00 0.00 0.00 0.01
-4.4: 0.07 0.02 0.00 0.00 0.00 0.02
-4.2: 0.20 0.05 0.00 0.00 0.01 0.07
-4.0: 0.27 0.08 0.00 0.00 0.02 0.06
-3.8: 0.59 0.23 0.00 0.01 0.02 0.06
-3.6: 1.00 0.40 0.01 0.02 0.04 0.07
-3.4: 1.17 0.48 0.01 0.04 0.07 0.06
-3.2: 1.51 0.66 0.04 0.07 0.06 0.05
-3.0: 1.90 0.86 0.06 0.10 0.07 0.05
-2.8: 1.86 0.86 0.05 0.12 0.09 0.05
-2.6: 1.68 0.77 0.04 0.09 0.12 0.05
-2.4: 1.55 0.71 0.04 0.07 0.11 0.07
-2.2: 1.57 0.73 0.04 0.06 0.09 0.12
-2.0: 1.74 0.84 0.04 0.04 0.08 0.15
-1.8: 1.82 0.95 0.04 0.04 0.09 0.09
-1.6: 1.75 0.95 0.04 0.03 0.08 0.06
-1.4: 1.72 0.94 0.03 0.02 0.09 0.06
-1.2: 1.38 0.76 0.02 0.01 0.07 0.07
-1.0: 0.89 0.47 0.01 0.01 0.07 0.06
-0.8: 0.51 0.24 0.00 0.00 0.07 0.05
-0.6: 0.30 0.13 0.00 0.00 0.06 0.03
-0.4: 0.11 0.03 0.00 0.00 0.02 0.02
-0.2: 0.23 0.08 0.00 0.00 0.06 0.03
0.0: 0.16 0.06 0.00 0.00 0.06 0.00
0.2: 0.02 0.01 0.00 0.00 0.01 0.00
3.0: 0.04 0.00 0.00 0.02 0.00 0.00
3.2: 0.38 0.04 0.00 0.16 0.00 0.01
3.4: 0.79 0.06 0.00 0.42 0.00 0.01
3.6: 0.89 0.07 0.00 0.48 0.00 0.01
3.8: 0.80 0.07 0.00 0.44 0.00 0.01
4.0: 0.73 0.05 0.00 0.43 0.00 0.01
4.2: 1.05 0.07 0.00 0.66 0.00 0.00
4.4: 1.08 0.07 0.00 0.71 0.00 0.00
4.6: 0.61 0.04 0.00 0.39 0.00 0.00
4.8: 0.14 0.01 0.00 0.05 0.00 0.00
5.0: 0.13 0.02 0.00 0.03 0.00 0.00
5.2: 0.32 0.02 0.00 0.13 0.00 0.00
5.4: 0.65 0.05 0.01 0.32 0.00 0.00
5.6: 1.02 0.09 0.01 0.55 0.00 0.00
5.8: 1.07 0.10 0.01 0.59 0.00 0.00

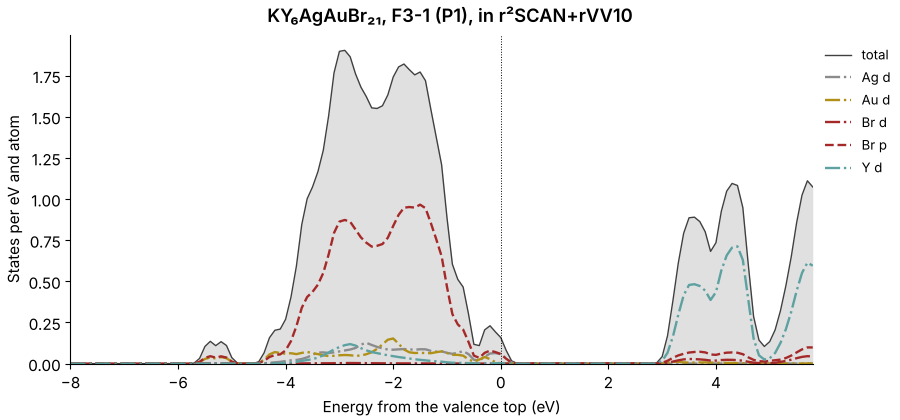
Density of states of F3-1, smeared by 0.1 eV. The gap on the k-mesh is 3.12 eV. The valence top has most weight on Ag d, and the conduction bottom on Y d. No bands along a path were calculated for this cell of 60 atoms.

F3-2, an ordering of polymorph F3, has 60 atoms in the cell that was calculated.
Its relaxation, from the learned potential's structure, with the volume in Å³/atom, the pressure in GPa, the largest force in eV/Å and the energy in meV/atom above the last step's:
33.618 +0.49 0.229 +1.22
34.295 +0.25 0.226 +1.55
33.667 +0.08 0.047 +0.08
33.766 -0.03 0.042 +0.05
33.751 0.00 0.015 0.00
Relaxed:
P1; a 10.883, b 12.237, c 15.763, α 83.3, β 83.3, γ 77.3
K 0.983 0.529 0.358
K 0.138 0.274 0.589
Y 0.197 0.350 0.141
Y 0.749 0.324 0.517
Y 0.370 0.247 0.911
Y 0.631 0.400 0.767
Y 0.221 0.710 0.462
Y 0.795 0.643 0.843
Y 0.357 0.604 0.220
Y 0.651 0.731 0.086
Y 0.212 0.005 0.816
Y 0.800 0.977 0.171
Y 0.374 0.927 0.568
Y 0.644 0.068 0.415
Ag 0.047 0.112 0.047
Ag 0.932 0.218 0.265
Au 0.001 0.822 0.813
Au 0.008 0.675 0.664
Br 0.783 0.871 0.780
Br 0.980 0.100 0.882
Br 0.036 0.525 0.780
Br 0.214 0.777 0.859
Br 0.750 0.092 0.562
Br 0.859 0.304 0.675
Br 0.296 0.393 0.288
Br 0.446 0.267 0.068
Br 0.645 0.297 0.367
Br 0.518 0.378 0.620
Br 0.234 0.572 0.082
Br 0.121 0.334 0.978
Br 0.390 0.467 0.849
Br 0.614 0.180 0.835
Br 0.803 0.201 0.123
Br 0.948 0.434 0.190
Br 0.033 0.892 0.097
Br 0.178 0.131 0.193
Br 0.759 0.422 0.904
Br 0.888 0.651 0.000
Br 0.341 0.707 0.610
Br 0.453 0.617 0.374
Br 0.660 0.618 0.709
Br 0.555 0.719 0.932
Br 0.258 0.930 0.419
Br 0.130 0.727 0.300
Br 0.403 0.814 0.155
Br 0.600 0.518 0.149
Br 0.749 0.543 0.487
Br 0.977 0.807 0.536
Br 0.988 0.259 0.428
Br 0.174 0.503 0.506
Br 0.765 0.754 0.232
Br 0.887 0.993 0.334
Br 0.335 0.026 0.959
Br 0.458 0.935 0.726
Br 0.673 0.953 0.033
Br 0.554 0.049 0.263
Br 0.263 0.225 0.763
Br 0.130 0.012 0.650
Br 0.401 0.145 0.500
Br 0.614 0.854 0.487
K has 6 Br at 3.03–3.56 Å; Y has 6 Br at 2.67–2.90 Å; Ag has 6 Br at 2.75–3.34 Å; Au has 2 Br at 2.42–2.44 Å.
By those neighbours, the K polyhedra share edges with one another and form isolated groups; the Y polyhedra share edges with one another and form chains; the Ag polyhedra share edges with one another and form isolated groups; no two Au share an anion. All the bonds between cations and anions together form a three-dimensional network.

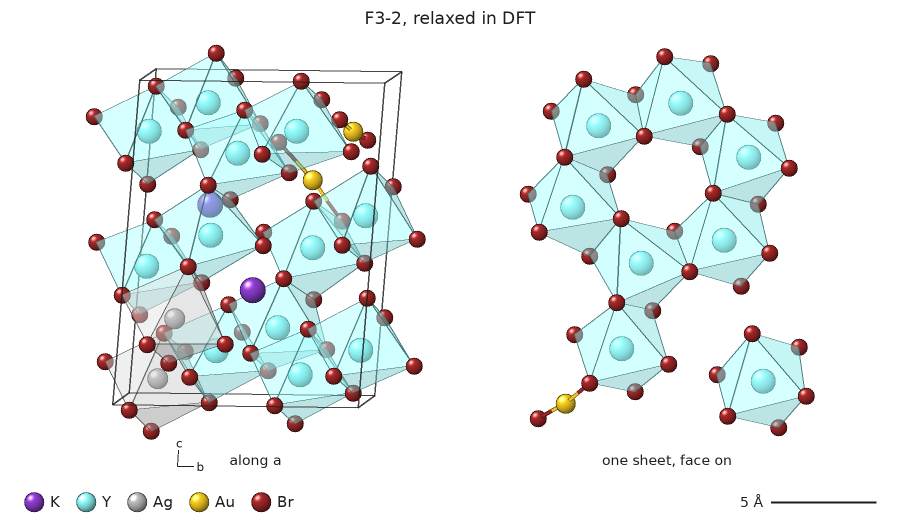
F3-2, relaxed in DFT, seen along a (left) and as one sheet, face on (right), with its conventional cell outlined. Polyhedra are drawn round Y and Ag, and the bonds of K are left out.

Volume 33.75 Å³/atom. Energy +1.9 meV/atom above DFT's lowest, where the learned potential had +1.4 above its own lowest of these.
On the final k-mesh, 2×2×2, the largest force is 0.024 eV/Å.
The gap is 3.17 eV, and the smallest direct one 3.17 eV.
The valence top lies at k = (0.500, 0.500, 0.500) in the calculated cell's axes, and is 48% Br p and 46% Ag d. Its inverse masses along x, y and z are 0.05, 0.09 and 0.05 per electron mass.
The conduction bottom lies at k = (0.000, 0.500, 0.500) in the calculated cell's axes, and is 80% Y d, 8% Br p and 6% Br d. Its inverse masses along x, y and z are 0.53, 0.82 and 0.24 per electron mass.
The relaxation and the bands in r²SCAN+rVV10 took 14892 s on 16 CPU cores (AMD EPYC).
In our DFT code, on that code's own k-mesh, r²SCAN without rVV10 gives a gap of 3.19 eV and the hybrid with 29.7% exact exchange 5.41 eV. That share is 1/ε∞, with ε∞ = 3.36 from r²SCAN's linear response for F3-1, since this one's own ε∞ wasn't calculated. Adding the shift gives 5.38 eV.
The density of states per eV and atom, smeared by 0.1 eV, against the energy in eV from the valence top. An orbital's share counts only what lies in the atoms' spheres. Energies with no states are left out. Columns: total, Br p, Y p, Y d, Ag d, Au d.
-5.4: 0.01 0.00 0.00 0.00 0.00 0.00
-5.2: 0.17 0.06 0.00 0.00 0.00 0.05
-5.0: 0.15 0.05 0.00 0.00 0.00 0.05
-4.2: 0.05 0.02 0.00 0.00 0.00 0.02
-4.0: 0.18 0.06 0.00 0.00 0.00 0.04
-3.8: 0.58 0.24 0.00 0.01 0.00 0.04
-3.6: 1.06 0.43 0.01 0.02 0.01 0.09
-3.4: 1.18 0.50 0.02 0.04 0.03 0.07
-3.2: 1.61 0.72 0.05 0.07 0.06 0.04
-3.0: 1.90 0.87 0.06 0.10 0.08 0.03
-2.8: 1.92 0.88 0.05 0.12 0.12 0.04
-2.6: 1.67 0.78 0.04 0.10 0.09 0.05
-2.4: 1.52 0.71 0.04 0.07 0.08 0.09
-2.2: 1.58 0.75 0.04 0.05 0.09 0.10
-2.0: 1.81 0.87 0.04 0.04 0.12 0.12
-1.8: 1.89 0.94 0.04 0.03 0.13 0.12
-1.6: 1.71 0.90 0.03 0.03 0.10 0.09
-1.4: 1.56 0.83 0.02 0.02 0.09 0.09
-1.2: 1.34 0.71 0.02 0.01 0.10 0.08
-1.0: 0.79 0.41 0.01 0.01 0.06 0.06
-0.8: 0.57 0.29 0.00 0.01 0.02 0.07
-0.6: 0.27 0.12 0.00 0.00 0.02 0.06
-0.4: 0.19 0.07 0.00 0.00 0.06 0.01
-0.2: 0.40 0.13 0.00 0.00 0.11 0.05
0.0: 0.19 0.07 0.00 0.00 0.07 0.01
0.2: 0.02 0.01 0.00 0.00 0.01 0.00
3.0: 0.02 0.00 0.00 0.01 0.00 0.00
3.2: 0.30 0.02 0.00 0.15 0.00 0.00
3.4: 0.82 0.06 0.00 0.43 0.00 0.01
3.6: 0.88 0.07 0.00 0.49 0.00 0.01
3.8: 0.76 0.06 0.00 0.42 0.00 0.01
4.0: 0.76 0.05 0.00 0.45 0.00 0.01
4.2: 1.09 0.07 0.00 0.68 0.00 0.01
4.4: 1.10 0.07 0.00 0.72 0.00 0.00
4.6: 0.62 0.04 0.00 0.37 0.00 0.00
4.8: 0.16 0.02 0.00 0.05 0.00 0.00
5.0: 0.15 0.02 0.00 0.03 0.00 0.00
5.2: 0.29 0.02 0.00 0.12 0.00 0.00
5.4: 0.70 0.05 0.01 0.33 0.00 0.00
5.6: 1.09 0.09 0.01 0.57 0.00 0.00
5.8: 1.19 0.11 0.01 0.66 0.00 0.00

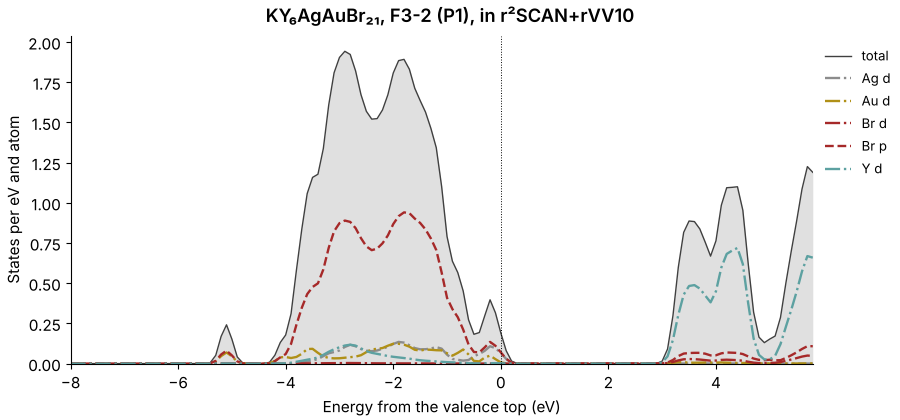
Density of states of F3-2, smeared by 0.1 eV. The gap on the k-mesh is 3.17 eV. The valence top has most weight on Br p, and the conduction bottom on Y d. No bands along a path were calculated for this cell of 60 atoms.

F3-3, an ordered state of polymorph F1, has 60 atoms in the cell that was calculated.
Relaxed:
P1; a 10.947, b 12.171, c 15.691, α 81.7, β 83.7, γ 75.9
K 0.910 0.244 0.257
K 0.059 0.774 0.707
Y 0.227 0.362 0.129
Y 0.786 0.302 0.519
Y 0.349 0.255 0.893
Y 0.626 0.394 0.756
Y 0.212 0.681 0.460
Y 0.776 0.625 0.850
Y 0.376 0.592 0.224
Y 0.656 0.729 0.088
Y 0.211 0.009 0.806
Y 0.795 0.977 0.169
Y 0.357 0.927 0.556
Y 0.643 0.057 0.420
Ag 0.055 0.443 0.380
Ag 0.943 0.537 0.598
Au 0.881 0.973 0.840
Au 0.116 0.017 0.143
Br 0.773 0.855 0.777
Br 0.977 0.111 0.887
Br 0.002 0.533 0.763
Br 0.197 0.795 0.866
Br 0.758 0.075 0.567
Br 0.870 0.303 0.680
Br 0.348 0.368 0.277
Br 0.456 0.263 0.045
Br 0.654 0.289 0.377
Br 0.542 0.385 0.598
Br 0.274 0.576 0.071
Br 0.116 0.341 0.983
Br 0.381 0.474 0.826
Br 0.594 0.176 0.819
Br 0.801 0.190 0.099
Br 0.003 0.468 0.212
Br 0.030 0.878 0.088
Br 0.209 0.140 0.212
Br 0.738 0.407 0.905
Br 0.888 0.644 0.997
Br 0.332 0.698 0.607
Br 0.458 0.600 0.383
Br 0.652 0.619 0.703
Br 0.545 0.714 0.939
Br 0.239 0.908 0.412
Br 0.133 0.687 0.295
Br 0.411 0.810 0.162
Br 0.626 0.510 0.159
Br 0.807 0.525 0.463
Br 0.969 0.760 0.525
Br 0.021 0.223 0.441
Br 0.190 0.458 0.513
Br 0.769 0.751 0.232
Br 0.883 0.983 0.333
Br 0.333 0.030 0.949
Br 0.447 0.933 0.713
Br 0.671 0.952 0.028
Br 0.557 0.053 0.261
Br 0.237 0.237 0.748
Br 0.121 0.019 0.641
Br 0.395 0.141 0.488
Br 0.604 0.842 0.486
K has 6 Br at 3.08–3.30 Å; Y has 6 Br at 2.67–2.87 Å; Ag has 4 or 5 Br at 2.72–3.20 Å; Au has 2 Br at 2.42–2.43 Å.
By those neighbours, no two K share an anion; the Y polyhedra share edges with one another and form chains; the Ag polyhedra share edges with one another and form isolated groups; no two Au share an anion. All the bonds between cations and anions together form sheets.
Volume 33.34 Å³/atom. Energy +3.3 meV/atom above DFT's lowest, where the learned potential had +2.4 above its own lowest of these.
On the final k-mesh, 2×2×2, the largest force is 0.035 eV/Å.
The gap is 3.31 eV, and the smallest direct one 3.31 eV.
The valence top lies at k = (0.000, 0.000, 0.000) in the calculated cell's axes, and is 50% Ag d and 46% Br p. Its inverse masses along x, y and z are 0.12, 0.00 and 0.03 per electron mass.
The conduction bottom lies at k = (0.500, 0.500, 0.000) in the calculated cell's axes, and is 68% Y d, 13% Br p, 6% Au s, 6% Br d and 4% Au d. Its inverse masses along x, y and z are 0.50, 0.98 and 0.24 per electron mass.
The relaxation and the bands in r²SCAN+rVV10 took 10205 s on 16 CPU cores (AMD EPYC).
In our DFT code, on that code's own k-mesh, r²SCAN without rVV10 gives a gap of 3.32 eV and the hybrid with 29.7% exact exchange 5.62 eV. That share is 1/ε∞, with ε∞ = 3.36 from r²SCAN's linear response for F3-1, since this one's own ε∞ wasn't calculated. Adding the shift gives 5.61 eV.

F3-6, an ordering of polymorph F3, has 60 atoms in the cell that was calculated.
Relaxed:
P1; a 10.917, b 12.237, c 15.786, α 83.3, β 83.7, γ 77.7
K 0.035 0.132 0.033
K 0.144 0.261 0.586
Y 0.209 0.358 0.145
Y 0.763 0.330 0.508
Y 0.372 0.255 0.907
Y 0.635 0.403 0.759
Y 0.206 0.704 0.462
Y 0.794 0.645 0.845
Y 0.359 0.605 0.225
Y 0.644 0.734 0.087
Y 0.216 0.004 0.806
Y 0.783 0.972 0.183
Y 0.375 0.916 0.563
Y 0.647 0.065 0.423
Ag 0.937 0.223 0.261
Ag 0.014 0.487 0.371
Au 0.997 0.824 0.815
Au 0.005 0.674 0.665
Br 0.779 0.871 0.781
Br 0.975 0.095 0.852
Br 0.034 0.528 0.783
Br 0.209 0.779 0.861
Br 0.752 0.100 0.567
Br 0.865 0.321 0.668
Br 0.324 0.385 0.288
Br 0.451 0.269 0.064
Br 0.647 0.293 0.368
Br 0.531 0.392 0.606
Br 0.245 0.577 0.083
Br 0.131 0.359 0.979
Br 0.395 0.472 0.839
Br 0.610 0.185 0.828
Br 0.782 0.201 0.145
Br 0.968 0.450 0.212
Br 0.012 0.891 0.108
Br 0.183 0.142 0.198
Br 0.756 0.423 0.901
Br 0.881 0.652 0.004
Br 0.331 0.700 0.610
Br 0.446 0.618 0.382
Br 0.665 0.622 0.705
Br 0.553 0.719 0.931
Br 0.255 0.920 0.415
Br 0.117 0.700 0.302
Br 0.397 0.816 0.157
Br 0.601 0.521 0.154
Br 0.785 0.544 0.459
Br 0.970 0.805 0.537
Br 0.999 0.243 0.426
Br 0.162 0.493 0.503
Br 0.749 0.751 0.237
Br 0.883 0.986 0.341
Br 0.326 0.035 0.954
Br 0.458 0.931 0.721
Br 0.662 0.958 0.039
Br 0.543 0.045 0.275
Br 0.262 0.228 0.760
Br 0.134 0.003 0.642
Br 0.403 0.136 0.502
Br 0.618 0.849 0.491
K has 6 Br at 3.01–3.31 Å; Y has 6 Br at 2.68–2.89 Å; Ag has 5 Br at 2.71–3.18 Å; Au has 2 Br at 2.42–2.44 Å.
By those neighbours, no two K share an anion; the Y polyhedra share edges with one another and form chains; the Ag polyhedra share edges with one another and form isolated groups; no two Au share an anion. All the bonds between cations and anions together form a three-dimensional network.
Volume 33.97 Å³/atom. Energy +4.5 meV/atom above DFT's lowest, where the learned potential had +3.6 above its own lowest of these.
On the final k-mesh, 2×2×2, the largest force is 0.031 eV/Å.
The gap is 3.32 eV, and the smallest direct one 3.33 eV.
The valence top lies at k = (0.500, 0.500, 0.500) in the calculated cell's axes, and is 40% Au d, 39% Br p, 12% Ag d and 6% Au s. Its inverse masses along x, y and z are 0.14, 0.06 and 0.15 per electron mass.
The conduction bottom lies at k = (0.000, 0.500, 0.500) in the calculated cell's axes, and is 80% Y d, 8% Br p and 6% Br d. Its inverse masses along x, y and z are 0.64, 0.87 and 0.47 per electron mass.
The relaxation and the bands in r²SCAN+rVV10 took 12347 s on 16 CPU cores (AMD EPYC).
In our DFT code, on that code's own k-mesh, r²SCAN without rVV10 gives a gap of 3.36 eV and the hybrid with 29.7% exact exchange 5.45 eV. That share is 1/ε∞, with ε∞ = 3.36 from r²SCAN's linear response for F3-1, since this one's own ε∞ wasn't calculated. Adding the shift gives 5.41 eV.

S1208, an ordered state, has 60 atoms in the cell that was calculated.
Relaxed:
P1; a 11.908, b 13.199, c 14.710, α 115.5, β 90.5, γ 116.3
K 0.677 0.316 0.000
K 0.029 0.014 0.001
Y 0.905 0.615 0.354
Y 0.951 0.716 0.644
Y 0.097 0.394 0.155
Y 0.043 0.292 0.853
Y 0.561 0.948 0.350
Y 0.624 0.055 0.650
Y 0.762 0.718 0.149
Y 0.711 0.618 0.850
Y 0.233 0.277 0.355
Y 0.284 0.388 0.653
Y 0.422 0.036 0.141
Y 0.363 0.939 0.842
Ag 0.336 0.670 0.502
Ag 0.996 0.996 0.496
Au 0.440 0.670 0.001
Au 0.614 0.251 0.456
Br 0.088 0.853 0.534
Br 0.908 0.487 0.465
Br 0.087 0.518 0.043
Br 0.896 0.166 0.960
Br 0.463 0.127 0.778
Br 0.334 0.444 0.272
Br 0.806 0.302 0.812
Br 0.851 0.374 0.192
Br 0.199 0.703 0.660
Br 0.169 0.630 0.340
Br 0.230 0.323 0.002
Br 0.755 0.670 0.498
Br 0.541 0.877 0.720
Br 0.669 0.540 0.223
Br 0.750 0.195 0.531
Br 0.572 0.817 0.458
Br 0.753 0.849 0.041
Br 0.573 0.490 0.960
Br 0.122 0.461 0.771
Br 0.997 0.781 0.268
Br 0.464 0.647 0.828
Br 0.490 0.693 0.174
Br 0.872 0.054 0.659
Br 0.817 0.949 0.335
Br 0.908 0.670 0.001
Br 0.422 0.001 0.506
Br 0.217 0.225 0.739
Br 0.329 0.878 0.234
Br 0.419 0.516 0.539
Br 0.239 0.151 0.472
Br 0.391 0.166 0.041
Br 0.239 0.813 0.957
Br 0.792 0.795 0.775
Br 0.659 0.076 0.236
Br 0.138 0.960 0.807
Br 0.182 0.037 0.190
Br 0.530 0.388 0.675
Br 0.504 0.286 0.338
Br 0.575 0.016 0.990
Br 0.084 0.327 0.498
Br 0.881 0.555 0.733
Br 0.005 0.208 0.224
K has 6 or 7 Br at 3.08–3.52 Å; Y has 7 Br at 2.77–3.19 Å; Ag has 5 Br at 2.80–3.34 Å (uncounted ones from 3.40); Au has 2 Br at 2.46–2.48 Å.
By those neighbours, no two K share an anion; the Y polyhedra share edges and faces with one another and form a three-dimensional network; no two Ag share an anion; no two Au share an anion. All the bonds between cations and anions together form a three-dimensional network.
Volume 30.19 Å³/atom. Energy +15.9 meV/atom above DFT's lowest, where the learned potential had +16.7 above its own lowest of these.
On the final k-mesh, 3×3×2, the largest force is 0.011 eV/Å.
The gap is 3.21 eV, and the smallest direct one 3.23 eV.
The valence top lies at k = (0.333, 0.000, 0.000) in the calculated cell's axes, and is 55% Br p, 34% Au d and 4% Au s. Its inverse masses along x, y and z are 0.06, 0.02 and 0.04 per electron mass.
The conduction bottom lies at k = (0.000, 0.000, 0.000) in the calculated cell's axes, and is 38% Y d, 21% Br p, 15% Au s, 10% Au d and 6% Br s. Its inverse masses along x, y and z are 0.54, 0.37 and 1.09 per electron mass.
The relaxation and the bands in r²SCAN+rVV10 took 14427 s on 16 CPU cores (AMD EPYC).
In our DFT code, on that code's own k-mesh, r²SCAN without rVV10 gives a gap of 3.22 eV and the hybrid with 29.7% exact exchange 5.37 eV. That share is 1/ε∞, with ε∞ = 3.36 from r²SCAN's linear response for F3-1, since this one's own ε∞ wasn't calculated. Adding the shift gives 5.36 eV.

S123, an ordered state, has 60 atoms in the cell that was calculated.
Relaxed:
P1; a 7.111, b 12.936, c 20.012, α 94.9, β 94.8, γ 90.2
K 0.623 0.998 0.751
K 0.240 0.428 0.387
Y 0.150 0.024 0.568
Y 0.648 0.214 0.564
Y 0.392 0.787 0.233
Y 0.339 0.209 0.912
Y 0.199 0.908 0.910
Y 0.243 0.095 0.230
Y 0.761 0.512 0.565
Y 0.306 0.719 0.571
Y 0.738 0.292 0.222
Y 0.693 0.706 0.900
Y 0.836 0.397 0.904
Y 0.881 0.594 0.223
Ag 0.683 0.963 0.076
Ag 0.392 0.538 0.051
Au 0.390 0.921 0.385
Au 0.092 0.579 0.767
Br 0.159 0.662 0.131
Br 0.209 0.047 0.807
Br 0.823 0.053 0.482
Br 0.026 0.844 0.627
Br 0.570 0.980 0.296
Br 0.548 0.021 0.945
Br 0.165 0.374 0.997
Br 0.373 0.173 0.653
Br 0.063 0.908 0.258
Br 0.623 0.237 0.823
Br 0.166 0.851 0.456
Br 0.345 0.937 0.128
Br 0.684 0.743 0.147
Br 0.336 0.130 0.473
Br 0.111 0.319 0.820
Br 0.652 0.294 0.999
Br 0.988 0.190 0.316
Br 0.501 0.911 0.594
Br 0.895 0.115 0.658
Br 0.069 0.097 0.972
Br 0.476 0.246 0.315
Br 0.424 0.205 0.138
Br 0.571 0.517 0.830
Br 0.538 0.638 0.475
Br 0.423 0.394 0.535
Br 0.040 0.400 0.176
Br 0.055 0.590 0.887
Br 0.405 0.758 0.984
Br 0.129 0.559 0.648
Br 0.809 0.457 0.327
Br 0.899 0.827 0.817
Br 0.900 0.331 0.496
Br 0.548 0.475 0.175
Br 0.906 0.120 0.142
Br 0.026 0.603 0.486
Br 0.405 0.788 0.812
Br 0.925 0.836 0.999
Br 0.697 0.720 0.319
Br 0.761 0.378 0.668
Br 0.609 0.658 0.659
Br 0.744 0.561 0.004
Br 0.208 0.645 0.309
K has 7 or 8 Br at 3.20–3.67 Å; Y has 7 Br at 2.78–3.07 Å; Ag has 4 or 5 Br at 2.73–3.25 Å (uncounted ones from 3.28); Au has 2 Br at 2.41–2.46 Å.
By those neighbours, no two K share an anion; the Y polyhedra share edges and faces with one another and form sheets; no two Ag share an anion; no two Au share an anion. All the bonds between cations and anions together form a three-dimensional network.
Volume 30.46 Å³/atom. Energy +6.1 meV/atom above DFT's lowest, where the learned potential had +5.2 above its own lowest of these.
On the final k-mesh, 4×2×2, the largest force is 0.022 eV/Å.
The gap is 3.37 eV, and the smallest direct one 3.38 eV.
The valence top lies at k = (0.000, 0.000, 0.500) in the calculated cell's axes, and is 60% Br p, 29% Au d and 5% Au s. Its inverse masses along x, y and z are 0.23, 0.07 and 0.14 per electron mass.
The conduction bottom lies at k = (0.000, 0.500, 0.500) in the calculated cell's axes, and is 53% Y d, 17% Br p, 8% Au s, 7% Au d and 5% Br d. Its inverse masses along x, y and z are 0.12, 0.20 and 0.24 per electron mass.
The relaxation and the bands in r²SCAN+rVV10 took 11705 s on 16 CPU cores (AMD EPYC).
In our DFT code, on that code's own k-mesh, r²SCAN without rVV10 gives a gap of 3.40 eV and the hybrid with 29.7% exact exchange 5.50 eV. That share is 1/ε∞, with ε∞ = 3.36 from r²SCAN's linear response for F3-1, since this one's own ε∞ wasn't calculated. Adding the shift gives 5.47 eV.

S1391, an ordered state, has 60 atoms in the cell that was calculated.
Relaxed:
P1; a 12.685, b 12.973, c 15.095, α 105.8, β 103.9, γ 112.8
K 0.158 0.758 0.861
K 0.428 0.866 0.320
Y 0.858 0.015 0.423
Y 0.619 0.935 0.065
Y 0.073 0.394 0.935
Y 0.826 0.320 0.577
Y 0.509 0.316 0.417
Y 0.277 0.259 0.072
Y 0.765 0.737 0.923
Y 0.482 0.624 0.575
Y 0.176 0.665 0.437
Y 0.909 0.579 0.089
Y 0.448 0.098 0.922
Y 0.151 0.981 0.573
Ag 0.074 0.317 0.240
Ag 0.737 0.622 0.362
Au 0.610 0.008 0.737
Au 0.265 0.355 0.752
Br 0.950 0.994 0.603
Br 0.819 0.065 0.251
Br 0.291 0.042 0.028
Br 0.073 0.172 0.896
Br 0.233 0.512 0.851
Br 0.351 0.078 0.323
Br 0.008 0.271 0.529
Br 0.687 0.058 0.495
Br 0.330 0.226 0.659
Br 0.420 0.857 0.112
Br 0.645 0.172 0.094
Br 0.784 0.970 0.967
Br 0.871 0.283 0.757
Br 0.714 0.305 0.387
Br 0.615 0.322 0.604
Br 0.485 0.386 0.253
Br 0.920 0.354 0.043
Br 0.728 0.500 0.905
Br 0.910 0.785 0.822
Br 0.991 0.430 0.338
Br 0.667 0.586 0.519
Br 0.329 0.370 0.465
Br 0.976 0.557 0.648
Br 0.127 0.158 0.164
Br 0.279 0.484 0.112
Br 0.435 0.315 0.969
Br 0.536 0.594 0.751
Br 0.375 0.642 0.395
Br 0.281 0.643 0.610
Br 0.132 0.708 0.263
Br 0.601 0.707 0.026
Br 0.444 0.870 0.872
Br 0.575 0.176 0.808
Br 0.667 0.780 0.318
Br 0.333 0.925 0.531
Br 0.997 0.722 0.483
Br 0.673 0.865 0.663
Br 0.764 0.524 0.191
Br 0.952 0.814 0.108
Br 0.084 0.623 0.997
Br 0.214 0.960 0.756
Br 0.057 0.988 0.390
K has 7 Br at 3.08–3.67 Å; Y has 6 Br at 2.64–2.97 Å; Ag has 2 or 5 Br at 2.49–3.07 Å; Au has 2 Br at 2.41 Å.
By those neighbours, no two K share an anion; the Y polyhedra share corners and edges with one another and form sheets; no two Ag share an anion; no two Au share an anion. All the bonds between cations and anions together form a three-dimensional network.
Volume 33.82 Å³/atom. Energy +21.3 meV/atom above DFT's lowest, where the learned potential had +18.6 above its own lowest of these.
On the final k-mesh, 2×2×2, the largest force is 0.018 eV/Å.
The gap is 3.63 eV, and the smallest direct one 3.64 eV.
The valence top lies at k = (0.500, 0.000, 0.000) in the calculated cell's axes, and is 52% Br p and 42% Ag d. Its inverse masses along x, y and z are 0.05, 0.24 and 0.09 per electron mass.
The conduction bottom lies at k = (0.500, 0.000, 0.500) in the calculated cell's axes, and is 74% Y d, 8% Br p, 6% Br d and 4% Au s. Its inverse masses along x, y and z are 0.56, 0.05 and 0.39 per electron mass.
The relaxation and the bands in r²SCAN+rVV10 took 13168 s on 16 CPU cores (AMD EPYC).
In our DFT code, on that code's own k-mesh, r²SCAN without rVV10 gives a gap of 3.63 eV and the hybrid with 29.7% exact exchange 5.87 eV. That share is 1/ε∞, with ε∞ = 3.36 from r²SCAN's linear response for F3-1, since this one's own ε∞ wasn't calculated. Adding the shift gives 5.86 eV.

S16, an ordered state, has 60 atoms in the cell that was calculated.
Its relaxation, from the learned potential's structure, with the volume in Å³/atom, the pressure in GPa, the largest force in eV/Å and the energy in meV/atom above the last step's:
33.570 +0.49 0.210 +1.13
34.245 +0.25 0.203 +1.49
33.560 +0.02 0.034 +0.03
33.677 -0.01 0.032 0.00
Relaxed:
P1; a 9.815, b 12.572, c 17.757, α 92.9, β 105.3, γ 105.4
K 0.202 0.982 0.700
K 0.206 0.641 0.367
Y 0.191 0.656 0.866
Y 0.794 0.685 0.500
Y 0.366 0.750 0.105
Y 0.649 0.603 0.246
Y 0.200 0.325 0.533
Y 0.786 0.351 0.156
Y 0.337 0.418 0.774
Y 0.628 0.274 0.916
Y 0.216 0.000 0.195
Y 0.775 0.023 0.835
Y 0.366 0.090 0.436
Y 0.640 0.934 0.585
Ag 0.958 0.130 0.081
Ag 0.026 0.891 0.955
Au 0.852 0.518 0.638
Au 0.004 0.320 0.337
Br 0.781 0.137 0.175
Br 0.941 0.902 0.091
Br 0.092 0.427 0.240
Br 0.244 0.214 0.173
Br 0.786 0.908 0.475
Br 0.911 0.700 0.368
Br 0.328 0.633 0.749
Br 0.474 0.730 0.978
Br 0.629 0.712 0.603
Br 0.523 0.609 0.372
Br 0.190 0.435 0.887
Br 0.081 0.661 0.998
Br 0.371 0.534 0.136
Br 0.645 0.819 0.215
Br 0.752 0.808 0.852
Br 0.894 0.574 0.776
Br 0.045 0.119 0.942
Br 0.197 0.873 0.856
Br 0.804 0.580 0.141
Br 0.906 0.354 0.026
Br 0.364 0.309 0.424
Br 0.469 0.391 0.656
Br 0.653 0.386 0.273
Br 0.512 0.288 0.043
Br 0.212 0.100 0.548
Br 0.070 0.318 0.658
Br 0.335 0.205 0.819
Br 0.614 0.487 0.887
Br 0.779 0.459 0.497
Br 0.914 0.216 0.433
Br 0.069 0.757 0.594
Br 0.211 0.536 0.520
Br 0.752 0.239 0.798
Br 0.901 0.026 0.707
Br 0.365 0.969 0.084
Br 0.492 0.068 0.317
Br 0.614 0.051 0.939
Br 0.508 0.938 0.706
Br 0.225 0.775 0.220
Br 0.093 0.004 0.322
Br 0.359 0.873 0.476
Br 0.638 0.151 0.553
K has 6 Br at 3.07–3.21 Å; Y has 6 Br at 2.65–2.91 Å; Ag has 5 Br at 2.71–3.17 Å; Au has 2 Br at 2.41–2.43 Å.
By those neighbours, no two K share an anion; the Y polyhedra share edges with one another and form chains; the Ag polyhedra share edges with one another and form isolated groups; no two Au share an anion. All the bonds between cations and anions together form a three-dimensional network.

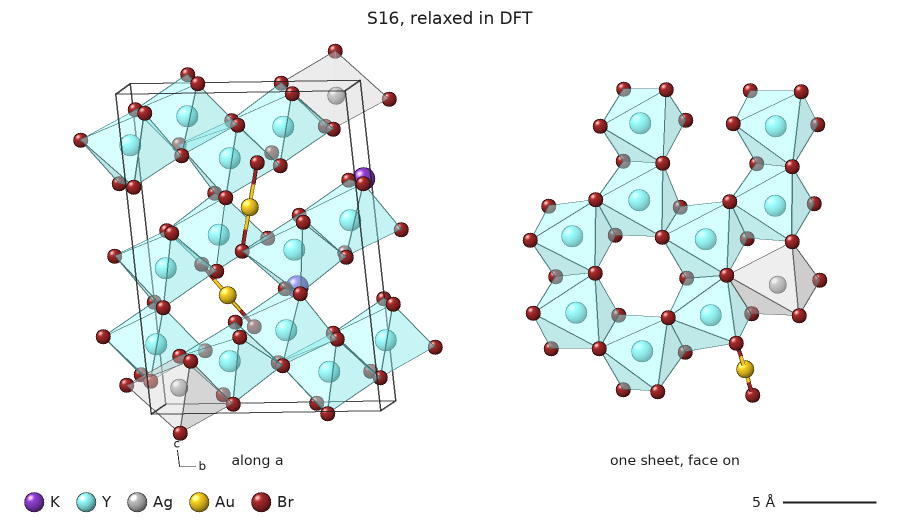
S16, relaxed in DFT, seen along a (left) and as one sheet, face on (right), with its conventional cell outlined. Polyhedra are drawn round Y and Ag, and the bonds of K are left out.

Volume 33.68 Å³/atom. Energy +2.0 meV/atom above DFT's lowest, where the learned potential had +1.5 above its own lowest of these.
On the final k-mesh, 3×2×2, the largest force is 0.023 eV/Å.
The gap is 3.29 eV, and direct to within 0.005 eV.
The valence top lies at k = (0.000, 0.500, 0.500) in the calculated cell's axes, and is 49% Ag d and 48% Br p. Its inverse masses along x, y and z are 0.06, 0.04 and 0.00 per electron mass.
The conduction bottom lies at k = (0.000, 0.500, 0.000) in the calculated cell's axes, and is 73% Y d, 12% Br p, 6% Br d and 4% Au s. Its inverse masses along x, y and z are 0.24, 0.10 and 1.03 per electron mass.
The relaxation and the bands in r²SCAN+rVV10 took 17283 s on 16 CPU cores (Intel(R) Xeon(R) Processor @ 2.80GHz).
In our DFT code, on that code's own k-mesh, r²SCAN without rVV10 gives a gap of 3.30 eV and the hybrid with 29.7% exact exchange 5.56 eV. That share is 1/ε∞, with ε∞ = 3.36 from r²SCAN's linear response for F3-1, since this one's own ε∞ wasn't calculated. Adding the shift gives 5.55 eV.
The density of states per eV and atom, smeared by 0.1 eV, against the energy in eV from the valence top. An orbital's share counts only what lies in the atoms' spheres. Energies with no states are left out. Columns: total, Br p, Y p, Y d, Ag d, Au d.
-5.4: 0.01 0.00 0.00 0.00 0.00 0.00
-5.2: 0.14 0.05 0.00 0.00 0.00 0.04
-5.0: 0.15 0.05 0.00 0.00 0.00 0.04
-4.8: 0.03 0.01 0.00 0.00 0.00 0.01
-4.2: 0.02 0.01 0.00 0.00 0.00 0.01
-4.0: 0.14 0.05 0.00 0.00 0.00 0.04
-3.8: 0.37 0.15 0.00 0.01 0.00 0.03
-3.6: 1.03 0.44 0.01 0.02 0.01 0.07
-3.4: 1.08 0.46 0.01 0.03 0.02 0.06
-3.2: 1.56 0.69 0.04 0.07 0.06 0.05
-3.0: 1.85 0.84 0.06 0.10 0.09 0.04
-2.8: 1.85 0.86 0.05 0.11 0.10 0.03
-2.6: 1.76 0.82 0.04 0.10 0.12 0.04
-2.4: 1.55 0.72 0.04 0.07 0.10 0.06
-2.2: 1.68 0.80 0.04 0.06 0.10 0.09
-2.0: 1.76 0.84 0.04 0.04 0.10 0.13
-1.8: 1.86 0.93 0.04 0.03 0.09 0.13
-1.6: 1.76 0.90 0.04 0.03 0.11 0.12
-1.4: 1.52 0.81 0.02 0.02 0.10 0.08
-1.2: 1.38 0.72 0.02 0.02 0.09 0.10
-1.0: 0.85 0.43 0.01 0.01 0.05 0.08
-0.8: 0.49 0.24 0.00 0.01 0.04 0.04
-0.6: 0.46 0.20 0.00 0.01 0.02 0.10
-0.4: 0.42 0.17 0.00 0.00 0.04 0.08
-0.2: 0.34 0.13 0.00 0.00 0.11 0.01
0.0: 0.24 0.09 0.00 0.00 0.09 0.00
0.2: 0.02 0.01 0.00 0.00 0.01 0.00
3.2: 0.08 0.01 0.00 0.04 0.00 0.00
3.4: 0.64 0.04 0.00 0.34 0.00 0.01
3.6: 0.93 0.07 0.00 0.51 0.00 0.00
3.8: 0.79 0.06 0.00 0.44 0.00 0.01
4.0: 0.84 0.06 0.00 0.48 0.00 0.01
4.2: 1.04 0.06 0.00 0.65 0.00 0.00
4.4: 1.21 0.07 0.00 0.77 0.00 0.00
4.6: 0.72 0.05 0.00 0.45 0.00 0.01
4.8: 0.20 0.03 0.00 0.08 0.00 0.00
5.0: 0.13 0.02 0.00 0.02 0.00 0.00
5.2: 0.27 0.03 0.00 0.10 0.00 0.00
5.4: 0.65 0.04 0.01 0.32 0.00 0.00
5.6: 1.05 0.08 0.01 0.55 0.00 0.00
5.8: 1.14 0.10 0.01 0.62 0.00 0.00

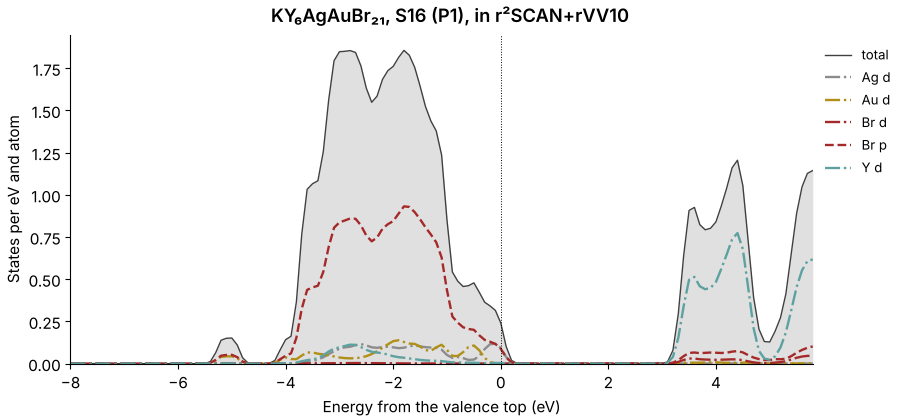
Density of states of S16, smeared by 0.1 eV. The gap on the k-mesh is 3.29 eV. The valence top has most weight on Ag d, and the conduction bottom on Y d. No bands along a path were calculated for this cell of 60 atoms.

S25, an ordered state, has 60 atoms in the cell that was calculated.
Relaxed:
P1; a 9.811, b 12.658, c 17.576, α 93.0, β 103.7, γ 105.4
K 0.205 0.975 0.702
K 0.201 0.649 0.371
Y 0.186 0.650 0.860
Y 0.770 0.682 0.487
Y 0.355 0.745 0.097
Y 0.632 0.599 0.235
Y 0.196 0.322 0.532
Y 0.780 0.353 0.148
Y 0.354 0.420 0.773
Y 0.639 0.270 0.909
Y 0.194 0.988 0.190
Y 0.791 0.023 0.829
Y 0.355 0.088 0.433
Y 0.636 0.937 0.578
Ag 0.021 0.900 0.953
Ag 0.003 0.544 0.621
Au 0.987 0.169 0.176
Au 0.999 0.328 0.330
Br 0.732 0.131 0.177
Br 0.929 0.900 0.088
Br 0.078 0.449 0.236
Br 0.238 0.210 0.167
Br 0.764 0.905 0.458
Br 0.893 0.693 0.354
Br 0.347 0.634 0.748
Br 0.472 0.728 0.972
Br 0.615 0.715 0.596
Br 0.503 0.605 0.362
Br 0.207 0.435 0.888
Br 0.075 0.657 0.994
Br 0.359 0.530 0.128
Br 0.627 0.814 0.208
Br 0.764 0.808 0.842
Br 0.922 0.566 0.755
Br 0.057 0.118 0.928
Br 0.204 0.869 0.857
Br 0.785 0.575 0.126
Br 0.908 0.348 0.022
Br 0.347 0.304 0.415
Br 0.469 0.392 0.645
Br 0.639 0.384 0.266
Br 0.511 0.285 0.036
Br 0.198 0.100 0.547
Br 0.077 0.324 0.663
Br 0.352 0.206 0.810
Br 0.632 0.484 0.878
Br 0.752 0.468 0.502
Br 0.914 0.223 0.429
Br 0.046 0.764 0.582
Br 0.194 0.534 0.522
Br 0.769 0.239 0.791
Br 0.901 0.025 0.691
Br 0.354 0.964 0.079
Br 0.473 0.063 0.308
Br 0.623 0.051 0.933
Br 0.515 0.943 0.706
Br 0.210 0.769 0.216
Br 0.081 0.997 0.323
Br 0.350 0.877 0.477
Br 0.626 0.151 0.545
K has 6 Br at 3.10–3.22 Å; Y has 6 Br at 2.69–2.93 Å; Ag has 4 or 5 Br at 2.67–3.14 Å; Au has 2 Br at 2.42–2.43 Å.
By those neighbours, no two K share an anion; the Y polyhedra share edges with one another and form chains; no two Ag share an anion; no two Au share an anion. All the bonds between cations and anions together form a three-dimensional network.
Volume 33.82 Å³/atom. Energy +2.3 meV/atom above DFT's lowest, where the learned potential had +2.2 above its own lowest of these.
On the final k-mesh, 3×2×2, the largest force is 0.032 eV/Å.
The gap is 3.16 eV, and direct.
The valence top lies at k = (0.333, 0.500, 0.000) in the calculated cell's axes, and is 49% Ag d and 46% Br p. Its inverse masses along x, y and z are 0.03, 0.04 and 0.01 per electron mass.
The conduction bottom lies at k = (0.333, 0.500, 0.000) in the calculated cell's axes, and is 80% Y d, 8% Br p, 5% Br d and 3% Au p. Its inverse masses along x, y and z are 0.15, 0.17 and 0.09 per electron mass.
The relaxation and the bands in r²SCAN+rVV10 took 13717 s on 16 CPU cores (Intel(R) Xeon(R) Processor).
In our DFT code, on that code's own k-mesh, r²SCAN without rVV10 gives a gap of 3.14 eV and the hybrid with 29.7% exact exchange 5.38 eV. That share is 1/ε∞, with ε∞ = 3.36 from r²SCAN's linear response for F3-1, since this one's own ε∞ wasn't calculated. Adding the shift gives 5.39 eV.
